# The electronic structure of KTl2Zn12Ag6Au3F36, state by state (part 2 of 3)

The nominal charges in KTl2Zn12Ag6Au3F36 are K +1, Tl +1, Zn +2, Ag +1, Au +1 and F -1. A search with a learned interatomic potential found its low states, of which a few were chosen to stand for the rest. The states were relaxed in DFT (VASP 6.6.1, r²SCAN+rVV10, PAW, a cutoff of 600 eV, no spin-orbit coupling and no U), keeping their symmetry. They were picked by the potential's energies, as the lowest states of the close polymorphs and of some unlike ones, with samples of the orderings, so some low states are left out. The relaxations used a coarser k-mesh than the final energies and bands. A structure is given by its space group, its conventional cell in Å and degrees, and one atom of each site, with its Wyckoff position and fractional coordinates. Wave vectors and meshes refer to the primitive cell that was calculated, which isn't always the one printed. An atom's neighbours are those within 1.2 times the distance of its nearest, with each distance scaled by the two atoms' covalent radii, and any within the sum of those radii.

F1-65, an ordering of polymorph F1, has 60 atoms in the cell that was calculated.
Its relaxation, from the learned potential's structure, with the volume in Å³/atom, the pressure in GPa, the largest force in eV/Å and the energy in meV/atom above the last step's:
13.369 +0.86 3.642 +96.02
13.147 +2.13 3.666 +93.10
13.089 +1.96 3.018 +77.99
13.084 +1.67 2.327 +63.21
13.106 +1.49 1.928 +56.16
13.138 +1.03 1.510 +44.85
13.176 +0.93 0.962 +35.21
13.225 +0.59 0.755 +29.98
13.265 +0.26 0.427 +26.01
13.283 +0.19 0.612 +23.38
13.311 +0.01 0.590 +21.06
13.334 -0.17 0.395 +19.00
13.350 -0.22 0.432 +17.41
13.353 -0.28 0.468 +16.22
13.344 -0.40 0.510 +15.12
13.327 -0.44 0.537 +14.02
13.283 -0.49 0.522 +12.84
13.223 -0.30 0.496 +11.66
13.159 -0.37 0.541 +10.26
13.067 -0.22 0.493 +8.84
12.964 +0.05 0.604 +7.34
12.909 +0.31 0.491 +6.05
12.921 +0.34 1.204 +5.49
12.970 +0.01 1.103 +4.91
12.989 -0.12 1.299 +4.75
12.943 +0.06 0.571 +3.22
12.925 +0.14 0.629 +2.57
12.967 -0.09 1.055 +3.78
12.925 +0.15 0.630 +2.58
12.912 +0.15 0.318 +0.61
12.925 -0.04 0.071 +0.04
12.919 +0.06 0.039 0.00
Relaxed:
P1; a 7.451, b 9.098, c 12.896, α 102.4, β 91.8, γ 113.7
K 0.501 0.917 0.001
Tl 0.336 0.765 0.499
Tl 0.670 0.576 0.498
Zn 0.401 0.089 0.747
Zn 0.258 0.415 0.256
Zn 0.903 0.087 0.750
Zn 0.762 0.412 0.250
Zn 0.739 0.413 0.742
Zn 0.599 0.748 0.252
Zn 0.240 0.420 0.752
Zn 0.094 0.748 0.249
Zn 0.071 0.754 0.750
Zn 0.930 0.084 0.257
Zn 0.572 0.754 0.752
Zn 0.425 0.079 0.247
Ag 0.998 0.927 0.507
Ag 0.658 0.087 0.482
Ag 0.841 0.258 0.000
Ag 0.331 0.247 0.496
Ag 0.023 0.416 0.521
Ag 0.158 0.575 0.001
Au 0.666 0.579 0.998
Au 0.000 0.918 0.002
Au 0.335 0.255 0.001
F 0.055 0.209 0.644
F 0.589 0.200 0.144
F 0.191 0.372 0.096
F 0.337 0.053 0.591
F 0.109 0.993 0.766
F 0.557 0.510 0.247
F 0.978 0.138 0.415
F 0.483 0.141 0.907
F 0.074 0.305 0.856
F 0.612 0.283 0.356
F 0.305 0.655 0.271
F 0.694 0.176 0.733
F 0.383 0.542 0.644
F 0.924 0.529 0.144
F 0.515 0.689 0.093
F 0.696 0.345 0.583
F 0.448 0.331 0.763
F 0.891 0.843 0.232
F 0.284 0.444 0.413
F 0.813 0.465 0.904
F 0.407 0.637 0.856
F 0.948 0.628 0.356
F 0.631 0.984 0.260
F 0.034 0.513 0.731
F 0.723 0.874 0.644
F 0.255 0.858 0.145
F 0.867 0.047 0.094
F 0.025 0.703 0.593
F 0.771 0.651 0.757
F 0.223 0.175 0.237
F 0.679 0.828 0.409
F 0.133 0.788 0.909
F 0.746 0.972 0.856
F 0.276 0.963 0.358
F 0.963 0.318 0.265
F 0.368 0.853 0.738
K has 8 F at 2.62–2.64 Å; Tl has 8 or 9 F at 2.56–3.05 Å (uncounted ones from 3.14); Zn has 6 F at 1.96–2.10 Å; Ag has 6 to 8 F at 2.33–2.85 Å (uncounted ones from 2.87); Au has 2 F at 2.04–2.06 Å.
By those neighbours, no two K share an anion; the Tl polyhedra share edges and faces with one another and form chains; the Zn polyhedra share corners and edges with one another and form sheets; the Ag polyhedra share corners, edges and faces with one another and form isolated groups and sheets; no two Au share an anion. All the bonds between cations and anions together form a three-dimensional network.

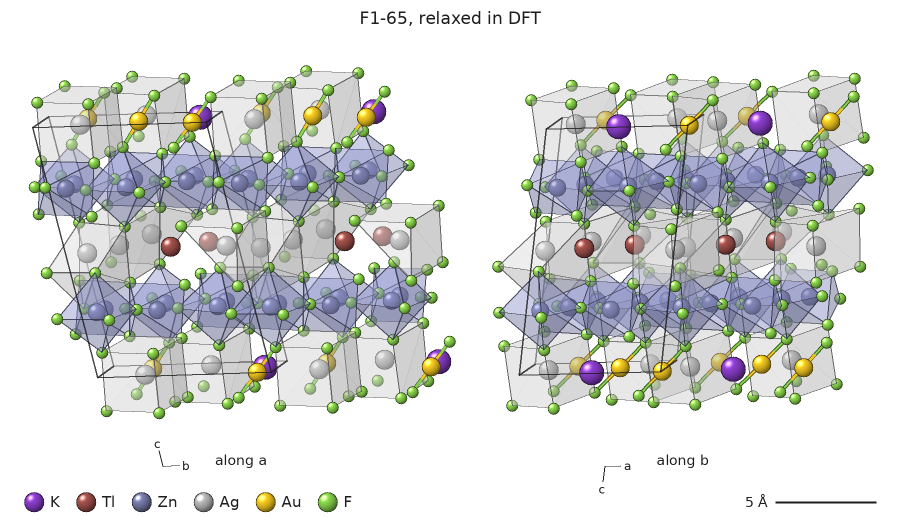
F1-65, relaxed in DFT, seen along a (left) and along b (right), with its conventional cell outlined. Polyhedra are drawn round Zn and Ag, and the bonds of K and Tl are left out.

Volume 12.92 Å³/atom. Energy +2.1 meV/atom above DFT's lowest, where the learned potential had +2.2 above its own lowest of these.
On the final k-mesh, 4×3×2, the largest force is 0.041 eV/Å.
The gap is 1.30 eV, and the smallest direct one 1.63 eV.
The valence top lies at k = (0.500, 0.000, 0.000) in the calculated cell's axes, and is 81% Au d and 15% F p. Its inverse masses along x, y and z are 0.53, 2.42 and 0.01 per electron mass.
The conduction bottom lies at k = (0.000, 0.000, 0.000) in the calculated cell's axes, and is 28% Au d, 18% F p, 16% Zn s, 13% F s and 10% Ag s. Its inverse masses along x, y and z are 1.31, 0.81 and 0.16 per electron mass.
The relaxation and the bands in r²SCAN+rVV10 took 5748 s on 16 CPU cores (AMD EPYC), not counting earlier runs of it.
In our DFT code, on that code's own k-mesh, r²SCAN without rVV10 gives a gap of 1.32 eV and the hybrid with 31.3% exact exchange 3.85 eV. That share is 1/ε∞, with ε∞ = 3.19 from r²SCAN's linear response for F1-3, since this one's own ε∞ wasn't calculated. Adding the shift gives 3.84 eV.
The density of states per eV and atom, smeared by 0.1 eV, against the energy in eV from the valence top. An orbital's share counts only what lies in the atoms' spheres. Energies with no states are left out. Columns: total, K d, Au d, Ag d, Zn s, Zn d, F p.
-8.0: 0.17 0.00 0.00 0.00 0.01 0.03 0.08
-7.8: 0.38 0.00 0.01 0.00 0.03 0.06 0.20
-7.6: 0.68 0.00 0.03 0.00 0.04 0.11 0.35
-7.4: 0.63 0.00 0.01 0.00 0.03 0.16 0.30
-7.2: 1.00 0.00 0.01 0.00 0.02 0.34 0.44
-7.0: 1.46 0.00 0.01 0.01 0.02 0.55 0.62
-6.8: 1.55 0.00 0.01 0.01 0.02 0.60 0.64
-6.6: 1.00 0.00 0.01 0.01 0.01 0.35 0.43
-6.4: 1.07 0.00 0.01 0.01 0.01 0.36 0.47
-6.2: 0.86 0.00 0.01 0.01 0.01 0.28 0.39
-6.0: 1.01 0.00 0.01 0.01 0.01 0.32 0.46
-5.8: 1.44 0.00 0.02 0.02 0.01 0.58 0.57
-5.6: 1.60 0.00 0.02 0.02 0.01 0.78 0.56
-5.4: 1.25 0.00 0.01 0.02 0.01 0.59 0.45
-5.2: 1.18 0.00 0.01 0.01 0.01 0.63 0.38
-5.0: 1.15 0.00 0.01 0.02 0.01 0.52 0.44
-4.8: 1.35 0.00 0.01 0.04 0.00 0.48 0.61
-4.6: 1.62 0.00 0.01 0.04 0.00 0.51 0.80
-4.4: 1.52 0.00 0.01 0.04 0.00 0.38 0.85
-4.2: 1.42 0.00 0.02 0.04 0.00 0.31 0.84
-4.0: 1.24 0.00 0.02 0.03 0.00 0.26 0.75
-3.8: 0.93 0.00 0.04 0.02 0.00 0.21 0.52
-3.6: 0.52 0.00 0.04 0.02 0.00 0.17 0.22
-3.4: 0.64 0.00 0.03 0.05 0.00 0.24 0.24
-3.2: 0.76 0.00 0.03 0.08 0.00 0.27 0.29
-3.0: 1.09 0.00 0.04 0.19 0.00 0.34 0.40
-2.8: 1.00 0.00 0.09 0.23 0.00 0.25 0.32
-2.6: 0.52 0.00 0.10 0.17 0.00 0.08 0.12
-2.4: 0.83 0.00 0.16 0.46 0.00 0.02 0.08
-2.2: 1.39 0.00 0.24 0.84 0.00 0.02 0.13
-2.0: 1.29 0.00 0.27 0.71 0.00 0.02 0.14
-1.8: 1.22 0.00 0.31 0.59 0.00 0.03 0.18
-1.6: 0.98 0.00 0.27 0.40 0.00 0.02 0.17
-1.4: 0.51 0.00 0.14 0.19 0.00 0.01 0.10
-1.2: 0.20 0.00 0.03 0.07 0.00 0.00 0.04
-1.0: 0.09 0.00 0.02 0.02 0.00 0.00 0.02
-0.8: 0.03 0.00 0.02 0.00 0.00 0.00 0.00
-0.6: 0.02 0.00 0.01 0.00 0.00 0.00 0.00
-0.4: 0.03 0.00 0.02 0.00 0.00 0.00 0.00
-0.2: 0.04 0.00 0.03 0.00 0.00 0.00 0.01
0.0: 0.04 0.00 0.03 0.00 0.00 0.00 0.01
1.2: 0.01 0.00 0.00 0.00 0.00 0.00 0.00
1.4: 0.03 0.00 0.00 0.00 0.00 0.00 0.00
1.6: 0.06 0.00 0.01 0.00 0.01 0.00 0.01
1.8: 0.04 0.00 0.00 0.00 0.00 0.00 0.01
2.0: 0.07 0.00 0.01 0.00 0.00 0.00 0.01
2.2: 0.10 0.00 0.01 0.00 0.00 0.00 0.02
2.4: 0.10 0.00 0.02 0.00 0.00 0.00 0.02
2.6: 0.06 0.00 0.01 0.00 0.00 0.00 0.01
2.8: 0.09 0.00 0.01 0.00 0.00 0.00 0.01
3.0: 0.13 0.00 0.01 0.00 0.01 0.00 0.02
3.2: 0.16 0.00 0.01 0.00 0.01 0.00 0.02
3.4: 0.14 0.00 0.01 0.00 0.01 0.00 0.02
3.6: 0.07 0.00 0.00 0.00 0.00 0.00 0.01
3.8: 0.13 0.00 0.00 0.00 0.01 0.00 0.02
4.0: 0.15 0.00 0.00 0.00 0.01 0.00 0.02
4.2: 0.16 0.00 0.00 0.00 0.02 0.00 0.02
4.4: 0.14 0.00 0.00 0.00 0.02 0.00 0.02
4.6: 0.12 0.00 0.00 0.00 0.01 0.00 0.02
4.8: 0.13 0.00 0.00 0.00 0.01 0.00 0.02
5.0: 0.18 0.00 0.00 0.00 0.02 0.00 0.03
5.2: 0.20 0.00 0.00 0.00 0.03 0.00 0.03
5.4: 0.19 0.00 0.00 0.00 0.03 0.00 0.03
5.6: 0.21 0.00 0.00 0.00 0.04 0.00 0.03
5.8: 0.17 0.00 0.00 0.00 0.03 0.00 0.03
6.0: 0.24 0.00 0.00 0.00 0.05 0.00 0.04
6.2: 0.23 0.00 0.00 0.00 0.05 0.00 0.04
6.4: 0.22 0.00 0.00 0.00 0.05 0.00 0.04
6.6: 0.21 0.00 0.00 0.00 0.05 0.00 0.04
6.8: 0.26 0.00 0.00 0.00 0.07 0.00 0.05
7.0: 0.24 0.00 0.00 0.00 0.07 0.00 0.04
7.2: 0.26 0.00 0.00 0.00 0.08 0.00 0.05
7.4: 0.23 0.00 0.00 0.00 0.05 0.00 0.04
7.6: 0.25 0.00 0.00 0.00 0.04 0.00 0.03
7.8: 0.23 0.01 0.00 0.00 0.02 0.00 0.03
8.0: 0.24 0.01 0.00 0.00 0.02 0.00 0.03
8.2: 0.29 0.01 0.00 0.00 0.02 0.00 0.03
8.4: 0.27 0.01 0.00 0.00 0.02 0.00 0.03
8.6: 0.19 0.01 0.00 0.00 0.01 0.00 0.02
8.8: 0.24 0.01 0.00 0.00 0.02 0.00 0.02
9.0: 0.27 0.02 0.00 0.00 0.02 0.00 0.03
9.2: 0.26 0.02 0.00 0.00 0.01 0.00 0.03
9.4: 0.27 0.02 0.00 0.00 0.01 0.00 0.03
9.6: 0.29 0.02 0.00 0.00 0.01 0.00 0.03
9.8: 0.29 0.02 0.00 0.00 0.01 0.00 0.03
10.0: 0.28 0.03 0.00 0.00 0.01 0.00 0.03
10.2: 0.28 0.02 0.00 0.00 0.01 0.00 0.03
10.4: 0.34 0.02 0.00 0.00 0.01 0.00 0.04
10.6: 0.36 0.03 0.00 0.00 0.01 0.00 0.04
10.8: 0.33 0.05 0.00 0.00 0.01 0.00 0.04
11.0: 0.38 0.07 0.00 0.00 0.01 0.00 0.04

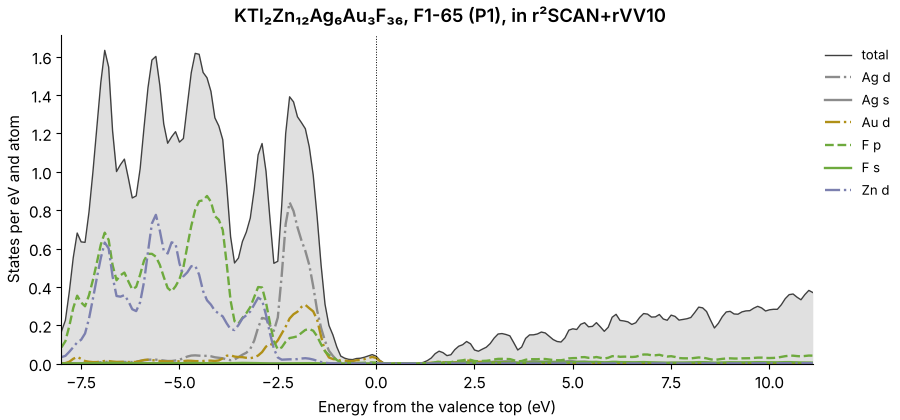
Density of states of F1-65, smeared by 0.1 eV. The gap on the k-mesh is 1.30 eV. The valence top has most weight on Au d, and the conduction bottom on Au d. No bands along a path were calculated for this cell of 60 atoms.

F1-SQS, a special quasirandom structure of polymorph F1, has 60 atoms in the cell that was calculated.
Its relaxation, from the learned potential's structure, with the volume in Å³/atom, the pressure in GPa, the largest force in eV/Å and the energy in meV/atom above the last step's:
13.163 +0.16 0.345 +0.93
12.915 +1.60 0.357 +1.20
13.079 0.00 0.044 0.00
13.061 +0.13 0.016 0.00
Relaxed:
P1; a 7.443, b 9.145, c 12.992, α 101.9, β 92.1, γ 114.0
K 0.166 0.753 0.500
Tl 0.518 0.098 0.501
Tl 0.913 0.502 0.003
Zn 0.256 0.581 0.751
Zn 0.076 0.928 0.244
Zn 0.760 0.584 0.755
Zn 0.580 0.925 0.244
Zn 0.936 0.245 0.757
Zn 0.738 0.595 0.247
Zn 0.427 0.249 0.754
Zn 0.247 0.593 0.247
Zn 0.592 0.916 0.754
Zn 0.427 0.263 0.251
Zn 0.091 0.916 0.756
Zn 0.921 0.261 0.248
Ag 0.335 0.420 0.993
Ag 0.334 0.421 0.500
Ag 0.839 0.419 0.502
Ag 0.233 0.816 0.997
Ag 0.016 0.091 0.006
Ag 0.669 0.761 0.001
Au 0.537 0.118 0.002
Au 0.010 0.092 0.500
Au 0.668 0.745 0.501
F 0.578 0.377 0.648
F 0.753 0.041 0.144
F 0.013 0.882 0.089
F 0.171 0.536 0.598
F 0.557 0.681 0.741
F 0.785 0.835 0.268
F 0.510 0.320 0.405
F 0.334 0.631 0.907
F 0.609 0.460 0.860
F 0.757 0.144 0.348
F 0.035 0.687 0.232
F 0.962 0.483 0.776
F 0.253 0.030 0.652
F 0.390 0.717 0.138
F 0.650 0.556 0.096
F 0.886 0.215 0.599
F 0.227 0.346 0.737
F 0.447 0.496 0.267
F 0.139 0.970 0.402
F 0.997 0.273 0.909
F 0.263 0.132 0.857
F 0.417 0.807 0.348
F 0.719 0.361 0.228
F 0.635 0.153 0.762
F 0.924 0.697 0.652
F 0.073 0.380 0.142
F 0.377 0.221 0.090
F 0.524 0.855 0.595
F 0.882 0.002 0.734
F 0.132 0.171 0.263
F 0.810 0.633 0.406
F 0.664 0.984 0.914
F 0.939 0.795 0.863
F 0.094 0.474 0.356
F 0.375 0.021 0.230
F 0.302 0.825 0.775
K has 8 F at 2.57–2.75 Å; Tl has 5 or 8 F at 2.50–2.96 Å (uncounted ones from 3.01); Zn has 6 F at 1.95–2.10 Å; Ag has 2 to 8 F at 2.18–2.83 Å (uncounted ones from 2.78); Au has 2 F at 2.03–2.04 Å.
By those neighbours, no two K share an anion; no two Tl share an anion; the Zn polyhedra share corners and edges with one another and form sheets; the Ag polyhedra share corners, edges and faces with one another and form chains and sheets; no two Au share an anion. All the bonds between cations and anions together form a three-dimensional network.

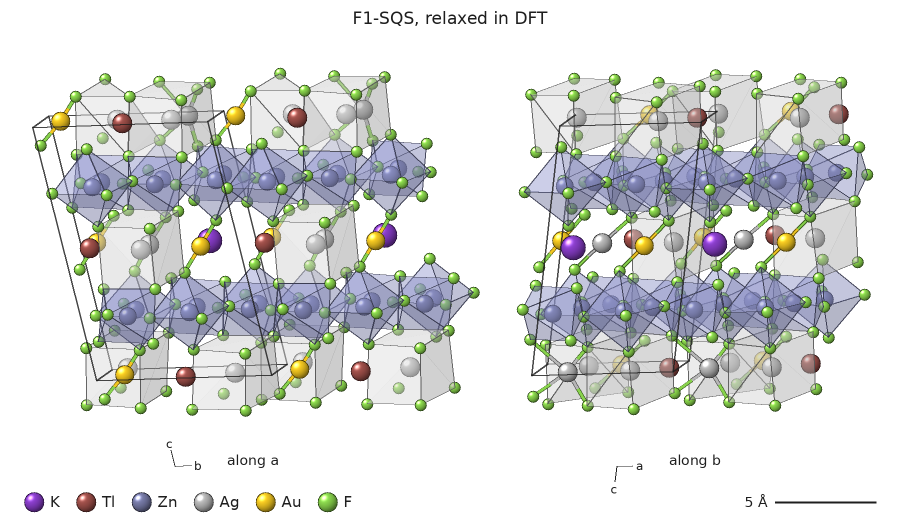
F1-SQS, relaxed in DFT, seen along a (left) and along b (right), with its conventional cell outlined. Polyhedra are drawn round Zn and Ag where four to nine neighbours enclose it, and the bonds of K and Tl are left out.

Volume 13.06 Å³/atom. Energy +5.8 meV/atom above DFT's lowest, where the learned potential had +4.7 above its own lowest of these.
On the final k-mesh, 4×3×2, the largest force is 0.025 eV/Å.
The gap is 1.95 eV, and the smallest direct one 2.14 eV.
The valence top lies at k = (0.500, 0.000, 0.000) in the calculated cell's axes, and is 45% Au d, 33% Ag d, 16% F p and 4% Au s. Its inverse masses along x, y and z are 0.36, 1.71 and 0.00 per electron mass.
The conduction bottom lies at k = (0.000, 0.000, 0.000) in the calculated cell's axes, and is 20% F p, 20% Au d, 15% Zn s, 12% Ag s and 12% F s. Its inverse masses along x, y and z are 0.89, 0.41 and 0.50 per electron mass.
The relaxation and the bands in r²SCAN+rVV10 took 8189 s on 16 CPU cores (AMD EPYC).
In our DFT code, on that code's own k-mesh, r²SCAN without rVV10 gives a gap of 1.99 eV and the hybrid with 31.3% exact exchange 4.68 eV. That share is 1/ε∞, with ε∞ = 3.19 from r²SCAN's linear response for F1-3, since this one's own ε∞ wasn't calculated. Adding the shift gives 4.65 eV.
The density of states per eV and atom, smeared by 0.1 eV, against the energy in eV from the valence top. An orbital's share counts only what lies in the atoms' spheres. Energies with no states are left out. Columns: total, F p, Zn s, Zn p, Zn d, Ag d, Au d.
-7.8: 0.01 0.00 0.00 0.00 0.00 0.00 0.00
-7.6: 0.13 0.07 0.01 0.00 0.02 0.00 0.01
-7.4: 0.36 0.19 0.02 0.00 0.05 0.00 0.03
-7.2: 0.44 0.23 0.02 0.01 0.07 0.00 0.03
-7.0: 0.54 0.27 0.03 0.01 0.10 0.00 0.01
-6.8: 0.68 0.32 0.03 0.01 0.17 0.00 0.01
-6.6: 1.09 0.48 0.02 0.01 0.37 0.00 0.01
-6.4: 1.52 0.64 0.02 0.01 0.58 0.01 0.01
-6.2: 1.49 0.62 0.02 0.02 0.57 0.01 0.01
-6.0: 1.04 0.47 0.01 0.02 0.34 0.01 0.01
-5.8: 1.04 0.47 0.01 0.02 0.33 0.01 0.01
-5.6: 0.93 0.42 0.01 0.02 0.29 0.01 0.01
-5.4: 1.16 0.54 0.01 0.02 0.36 0.02 0.02
-5.2: 1.50 0.59 0.01 0.02 0.62 0.02 0.02
-5.0: 1.50 0.51 0.01 0.02 0.75 0.02 0.01
-4.8: 1.19 0.40 0.01 0.01 0.60 0.02 0.01
-4.6: 1.27 0.41 0.01 0.01 0.67 0.02 0.01
-4.4: 1.19 0.46 0.01 0.01 0.54 0.02 0.01
-4.2: 1.23 0.57 0.00 0.02 0.44 0.03 0.01
-4.0: 1.48 0.74 0.00 0.02 0.46 0.04 0.01
-3.8: 1.54 0.87 0.00 0.01 0.37 0.04 0.02
-3.6: 1.42 0.83 0.00 0.01 0.31 0.04 0.03
-3.4: 1.24 0.71 0.00 0.00 0.25 0.05 0.05
-3.2: 0.93 0.47 0.00 0.00 0.21 0.05 0.06
-3.0: 0.57 0.23 0.00 0.00 0.19 0.04 0.04
-2.8: 0.64 0.24 0.00 0.00 0.23 0.06 0.04
-2.6: 0.92 0.33 0.00 0.00 0.30 0.11 0.07
-2.4: 1.09 0.39 0.00 0.00 0.34 0.16 0.09
-2.2: 0.93 0.28 0.00 0.00 0.21 0.24 0.11
-2.0: 0.78 0.14 0.00 0.00 0.07 0.31 0.16
-1.8: 1.02 0.10 0.00 0.00 0.02 0.47 0.31
-1.6: 1.12 0.12 0.00 0.00 0.03 0.53 0.33
-1.4: 1.03 0.13 0.00 0.00 0.02 0.53 0.24
-1.2: 1.06 0.16 0.00 0.00 0.02 0.59 0.14
-1.0: 0.71 0.13 0.00 0.00 0.02 0.35 0.10
-0.8: 0.44 0.07 0.00 0.00 0.01 0.24 0.05
-0.6: 0.34 0.06 0.00 0.00 0.00 0.20 0.03
-0.4: 0.15 0.03 0.00 0.00 0.00 0.07 0.02
-0.2: 0.06 0.01 0.00 0.00 0.00 0.02 0.02
0.0: 0.05 0.01 0.00 0.00 0.00 0.01 0.02
2.0: 0.04 0.01 0.00 0.00 0.00 0.00 0.01
2.2: 0.07 0.01 0.00 0.00 0.00 0.00 0.01
2.4: 0.06 0.01 0.00 0.00 0.00 0.00 0.01
2.6: 0.11 0.02 0.00 0.00 0.00 0.00 0.02
2.8: 0.08 0.01 0.00 0.00 0.00 0.00 0.01
3.0: 0.12 0.02 0.00 0.00 0.00 0.00 0.01
3.2: 0.14 0.02 0.00 0.00 0.00 0.00 0.01
3.4: 0.08 0.01 0.00 0.00 0.00 0.00 0.00
3.6: 0.08 0.01 0.01 0.00 0.00 0.00 0.00
3.8: 0.13 0.02 0.01 0.00 0.00 0.00 0.01
4.0: 0.11 0.02 0.01 0.00 0.00 0.00 0.00
4.2: 0.15 0.02 0.01 0.00 0.00 0.00 0.00
4.4: 0.15 0.02 0.01 0.00 0.00 0.00 0.00
4.6: 0.11 0.01 0.01 0.00 0.00 0.00 0.00
4.8: 0.12 0.02 0.01 0.00 0.00 0.00 0.00
5.0: 0.10 0.02 0.01 0.00 0.00 0.00 0.00
5.2: 0.11 0.02 0.01 0.00 0.00 0.00 0.00
5.4: 0.18 0.03 0.03 0.00 0.00 0.00 0.00
5.6: 0.17 0.03 0.03 0.00 0.00 0.00 0.00
5.8: 0.19 0.03 0.03 0.00 0.00 0.00 0.00
6.0: 0.23 0.03 0.04 0.00 0.00 0.00 0.00
6.2: 0.22 0.03 0.03 0.00 0.00 0.00 0.00
6.4: 0.20 0.03 0.03 0.00 0.00 0.00 0.00
6.6: 0.23 0.04 0.04 0.00 0.00 0.00 0.00
6.8: 0.26 0.04 0.05 0.01 0.00 0.00 0.00
7.0: 0.24 0.04 0.05 0.01 0.00 0.00 0.00
7.2: 0.23 0.04 0.06 0.01 0.00 0.00 0.00
7.4: 0.27 0.05 0.08 0.01 0.00 0.00 0.00
7.6: 0.26 0.05 0.07 0.01 0.00 0.00 0.00
7.8: 0.24 0.04 0.07 0.00 0.00 0.00 0.00
8.0: 0.24 0.04 0.06 0.01 0.00 0.00 0.00
8.2: 0.19 0.03 0.04 0.01 0.00 0.00 0.00
8.4: 0.16 0.02 0.02 0.01 0.00 0.00 0.00
8.6: 0.21 0.02 0.02 0.01 0.00 0.00 0.00
8.8: 0.23 0.02 0.02 0.01 0.00 0.00 0.00
9.0: 0.27 0.03 0.02 0.02 0.00 0.00 0.00
9.2: 0.31 0.03 0.02 0.02 0.00 0.00 0.00
9.4: 0.30 0.03 0.02 0.02 0.00 0.00 0.00
9.6: 0.28 0.03 0.02 0.02 0.00 0.00 0.00
9.8: 0.29 0.03 0.01 0.02 0.00 0.00 0.00
10.0: 0.25 0.02 0.01 0.02 0.00 0.00 0.00
10.2: 0.29 0.03 0.01 0.03 0.00 0.00 0.00
10.4: 0.27 0.03 0.01 0.03 0.00 0.00 0.00
10.6: 0.30 0.03 0.01 0.03 0.00 0.00 0.00
10.8: 0.32 0.03 0.01 0.03 0.00 0.00 0.00
11.0: 0.36 0.04 0.01 0.04 0.00 0.00 0.00
11.2: 0.34 0.04 0.01 0.04 0.00 0.00 0.00
11.4: 0.36 0.04 0.01 0.05 0.00 0.00 0.00
11.6: 0.35 0.04 0.01 0.05 0.00 0.00 0.00

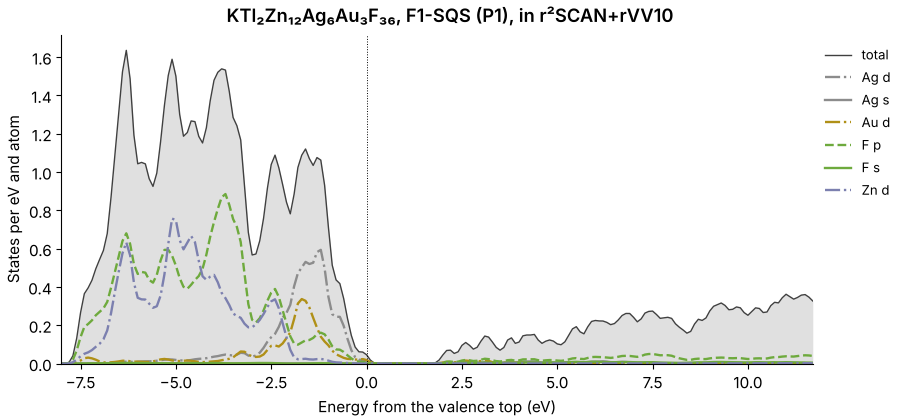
Density of states of F1-SQS, smeared by 0.1 eV. The gap on the k-mesh is 1.95 eV. The valence top has most weight on Au d, and the conduction bottom on F p. No bands along a path were calculated for this cell of 60 atoms.

F2-1, one ordering of polymorph F2, has 60 atoms in the cell that was calculated.
Its relaxation, from the learned potential's structure, with the volume in Å³/atom, the pressure in GPa, the largest force in eV/Å and the energy in meV/atom above the last step's:
12.675 +0.04 0.178 +0.30
12.656 +0.01 0.025 0.00
Relaxed:
Cm; a 25.137, b 8.088, c 7.838, α 90.0, β 107.6, γ 90.0
K 2a 0.500 0.000 0.333
Tl 2a 0.666 0.500 0.000
Tl 2a 0.834 0.000 0.668
Zn 4b 0.917 0.252 0.002
Zn 4b 0.582 0.748 0.674
Zn 4b 0.583 0.247 0.176
Zn 4b 0.750 0.252 0.325
Zn 4b 0.750 0.753 0.825
Zn 4b 0.917 0.251 0.500
Ag 2a 0.000 0.000 0.819
Ag 2a 0.833 0.500 0.652
Ag 2a 0.666 0.000 0.501
Ag 2a 0.500 0.500 0.349
Ag 2a 0.833 0.500 0.180
Ag 2a 0.666 0.000 0.998
Au 2a 0.500 0.000 0.833
Au 2a 0.666 0.500 0.500
Au 2a 0.833 0.000 0.166
F 4b 0.665 0.223 0.779
F 4b 0.500 0.290 0.124
F 4b 0.000 0.247 0.552
F 4b 0.833 0.297 0.883
F 2a 0.901 0.000 0.048
F 2a 0.914 0.500 0.527
F 4b 0.926 0.206 0.765
F 4b 0.590 0.800 0.433
F 4b 0.910 0.698 0.239
F 4b 0.574 0.296 0.920
F 2a 0.578 0.500 0.643
F 2a 0.580 0.000 0.146
F 4b 0.834 0.742 0.443
F 4b 0.668 0.218 0.221
F 2a 0.570 0.000 0.722
F 2a 0.599 0.500 0.255
F 4b 0.758 0.296 0.080
F 4b 0.741 0.795 0.566
F 2a 0.763 0.000 0.274
F 2a 0.733 0.500 0.746
F 2a 0.754 0.500 0.358
F 2a 0.750 0.000 0.856
F 2a 0.936 0.500 0.966
F 2a 0.921 0.000 0.479
K has 12 F at 2.67–3.03 Å; Tl has 12 F at 2.74–3.06 Å; Zn has 6 F at 1.96–2.14 Å; Ag has 7 to 10 F at 2.44–2.89 Å (uncounted ones from 2.93); Au has 2 F at 2.14–2.19 Å.
By those neighbours, no two K share an anion; no two Tl share an anion; the Zn polyhedra share corners with one another and form a three-dimensional network; the Ag polyhedra share edges and faces with one another and form isolated groups and chains; no two Au share an anion. All the bonds between cations and anions together form a three-dimensional network.

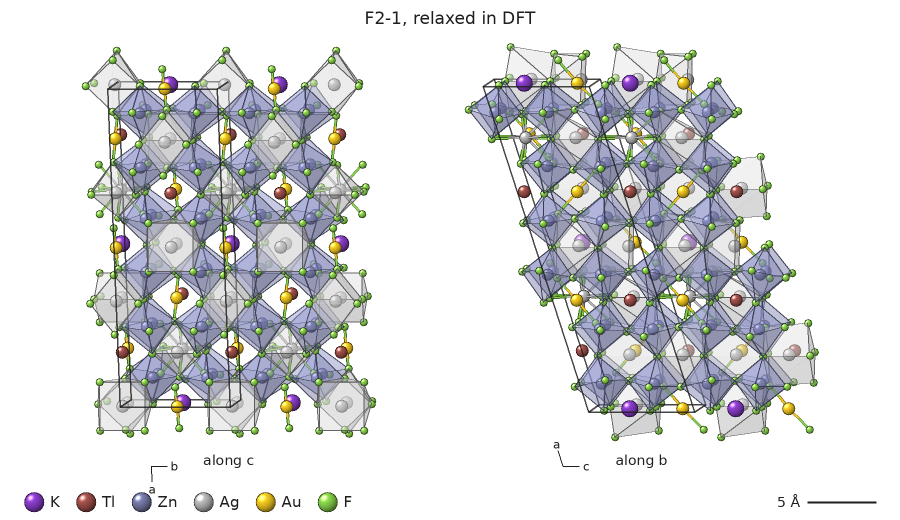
F2-1, relaxed in DFT, seen along c (left) and along b (right), with its conventional cell outlined. Polyhedra are drawn round Zn and Ag where four to nine neighbours enclose it, and the bonds of K and Tl are left out.

Volume 12.66 Å³/atom. Energy +11.6 meV/atom above DFT's lowest, where the learned potential had +9.8 above its own lowest of these.
On the final k-mesh, 3×3×2, the largest force is 0.025 eV/Å.
The gap is 1.98 eV, and direct.
The valence top lies at k = (0.000, 0.000, 0.000) in the calculated cell's axes, and is 70% Au d, 21% F p and 4% Au s. Its inverse masses along x, y and z are 0.06, 0.05 and 0.04 per electron mass.
The conduction bottom lies at k = (0.000, 0.000, 0.000) in the calculated cell's axes, and is 25% Zn s, 15% F p, 14% F s, 13% Au d and 11% Tl s. Its inverse masses along x, y and z are 1.01, 0.93 and 1.03 per electron mass.
The relaxation and the bands in r²SCAN+rVV10 took 4316 s on 16 CPU cores (AMD EPYC).
In our DFT code, on that code's own k-mesh, r²SCAN without rVV10 gives a gap of 2.00 eV and the hybrid with 31.3% exact exchange 4.95 eV. That share is 1/ε∞, with ε∞ = 3.19 from r²SCAN's linear response for F1-3, since this one's own ε∞ wasn't calculated. Adding the shift gives 4.92 eV.
The density of states per eV and atom, smeared by 0.1 eV, against the energy in eV from the valence top. An orbital's share counts only what lies in the atoms' spheres. Energies with no states are left out. Columns: total, F p, K d, Zn s, Zn d, Ag d, Au d, Tl s.
-7.6: 0.04 0.02 0.00 0.01 0.00 0.00 0.00 0.00
-7.4: 0.23 0.12 0.00 0.03 0.03 0.00 0.00 0.00
-7.2: 0.51 0.26 0.00 0.05 0.09 0.00 0.00 0.00
-7.0: 0.65 0.32 0.00 0.05 0.16 0.00 0.00 0.00
-6.8: 0.83 0.36 0.00 0.02 0.32 0.00 0.01 0.00
-6.6: 1.05 0.44 0.00 0.01 0.40 0.00 0.02 0.01
-6.4: 0.96 0.43 0.00 0.01 0.29 0.00 0.01 0.01
-6.2: 1.28 0.60 0.00 0.01 0.40 0.01 0.01 0.00
-6.0: 1.21 0.56 0.00 0.01 0.36 0.01 0.01 0.00
-5.8: 1.17 0.53 0.00 0.00 0.38 0.01 0.01 0.00
-5.6: 1.19 0.47 0.00 0.00 0.48 0.01 0.01 0.00
-5.4: 1.07 0.36 0.00 0.00 0.53 0.01 0.01 0.00
-5.2: 0.98 0.31 0.00 0.00 0.53 0.01 0.01 0.00
-5.0: 1.03 0.27 0.00 0.00 0.62 0.00 0.01 0.00
-4.8: 0.99 0.28 0.00 0.00 0.58 0.01 0.01 0.00
-4.6: 0.84 0.33 0.00 0.00 0.36 0.01 0.01 0.01
-4.4: 1.16 0.52 0.00 0.00 0.40 0.02 0.01 0.00
-4.2: 1.56 0.73 0.00 0.01 0.51 0.04 0.01 0.00
-4.0: 1.63 0.77 0.00 0.01 0.54 0.05 0.01 0.00
-3.8: 1.73 0.88 0.00 0.01 0.52 0.04 0.01 0.00
-3.6: 2.04 1.17 0.00 0.00 0.51 0.04 0.02 0.00
-3.4: 1.91 1.17 0.00 0.00 0.41 0.04 0.01 0.00
-3.2: 1.18 0.72 0.00 0.00 0.28 0.02 0.01 0.00
-3.0: 0.54 0.28 0.00 0.00 0.19 0.01 0.00 0.00
-2.8: 0.42 0.19 0.00 0.00 0.17 0.01 0.00 0.00
-2.6: 0.37 0.16 0.00 0.00 0.16 0.01 0.00 0.00
-2.4: 0.35 0.15 0.00 0.00 0.15 0.01 0.01 0.00
-2.2: 0.36 0.16 0.00 0.00 0.16 0.01 0.01 0.00
-2.0: 0.34 0.15 0.00 0.00 0.15 0.01 0.01 0.00
-1.8: 0.25 0.10 0.00 0.00 0.10 0.02 0.00 0.01
-1.6: 0.42 0.10 0.00 0.00 0.06 0.14 0.02 0.05
-1.4: 1.26 0.08 0.00 0.00 0.02 0.82 0.16 0.03
-1.2: 2.29 0.17 0.00 0.00 0.02 1.23 0.63 0.01
-1.0: 1.75 0.18 0.00 0.00 0.01 0.80 0.58 0.02
-0.8: 0.74 0.11 0.00 0.00 0.00 0.31 0.23 0.03
-0.6: 0.69 0.11 0.00 0.00 0.00 0.46 0.05 0.01
-0.4: 0.36 0.06 0.00 0.00 0.00 0.22 0.04 0.00
-0.2: 0.28 0.05 0.00 0.00 0.00 0.02 0.16 0.00
0.0: 0.16 0.03 0.00 0.00 0.00 0.00 0.10 0.00
0.2: 0.02 0.00 0.00 0.00 0.00 0.00 0.01 0.00
2.0: 0.01 0.00 0.00 0.00 0.00 0.00 0.00 0.00
2.2: 0.04 0.01 0.00 0.00 0.00 0.00 0.00 0.00
2.4: 0.07 0.01 0.00 0.01 0.00 0.00 0.01 0.00
2.6: 0.06 0.01 0.00 0.01 0.00 0.00 0.00 0.00
2.8: 0.09 0.02 0.00 0.01 0.00 0.00 0.01 0.00
3.0: 0.16 0.03 0.00 0.01 0.00 0.00 0.01 0.00
3.2: 0.06 0.01 0.00 0.00 0.00 0.00 0.00 0.00
3.4: 0.02 0.00 0.00 0.00 0.00 0.00 0.00 0.00
3.6: 0.04 0.01 0.00 0.00 0.00 0.00 0.00 0.00
3.8: 0.09 0.02 0.00 0.01 0.00 0.00 0.00 0.00
4.0: 0.12 0.02 0.00 0.01 0.00 0.00 0.00 0.00
4.2: 0.11 0.02 0.00 0.01 0.00 0.00 0.00 0.00
4.4: 0.14 0.02 0.00 0.01 0.00 0.00 0.00 0.00
4.6: 0.19 0.03 0.00 0.01 0.00 0.00 0.00 0.00
4.8: 0.14 0.03 0.00 0.01 0.00 0.00 0.00 0.00
5.0: 0.11 0.02 0.00 0.01 0.00 0.00 0.00 0.00
5.2: 0.12 0.02 0.00 0.01 0.00 0.00 0.00 0.00
5.4: 0.14 0.02 0.00 0.01 0.00 0.00 0.00 0.00
5.6: 0.18 0.03 0.00 0.02 0.00 0.00 0.00 0.00
5.8: 0.21 0.03 0.00 0.03 0.00 0.00 0.00 0.00
6.0: 0.25 0.04 0.00 0.04 0.00 0.00 0.00 0.00
6.2: 0.18 0.03 0.00 0.04 0.00 0.00 0.00 0.00
6.4: 0.27 0.04 0.00 0.07 0.00 0.00 0.00 0.00
6.6: 0.30 0.05 0.00 0.07 0.00 0.00 0.00 0.00
6.8: 0.23 0.04 0.00 0.05 0.00 0.00 0.00 0.00
7.0: 0.25 0.04 0.00 0.05 0.00 0.00 0.00 0.00
7.2: 0.15 0.02 0.00 0.03 0.00 0.00 0.00 0.00
7.4: 0.21 0.03 0.00 0.04 0.00 0.00 0.00 0.00
7.6: 0.26 0.04 0.00 0.05 0.00 0.00 0.00 0.00
7.8: 0.14 0.03 0.00 0.03 0.00 0.00 0.00 0.00
8.0: 0.21 0.03 0.00 0.04 0.00 0.00 0.00 0.00
8.2: 0.27 0.04 0.00 0.05 0.00 0.00 0.00 0.00
8.4: 0.27 0.04 0.00 0.04 0.00 0.00 0.00 0.00
8.6: 0.24 0.03 0.00 0.03 0.00 0.00 0.00 0.00
8.8: 0.27 0.04 0.01 0.04 0.00 0.00 0.00 0.00
9.0: 0.32 0.04 0.01 0.04 0.00 0.00 0.00 0.00
9.2: 0.36 0.05 0.01 0.04 0.00 0.00 0.00 0.00
9.4: 0.28 0.03 0.01 0.02 0.00 0.00 0.00 0.00
9.6: 0.26 0.03 0.01 0.02 0.00 0.00 0.00 0.00
9.8: 0.27 0.03 0.02 0.01 0.00 0.00 0.00 0.00
10.0: 0.27 0.03 0.04 0.01 0.00 0.00 0.00 0.00
10.2: 0.32 0.03 0.06 0.01 0.00 0.00 0.00 0.00
10.4: 0.19 0.02 0.04 0.01 0.00 0.00 0.00 0.00
10.6: 0.20 0.02 0.03 0.01 0.00 0.00 0.00 0.00
10.8: 0.32 0.03 0.03 0.01 0.00 0.00 0.00 0.00
11.0: 0.35 0.04 0.04 0.01 0.00 0.00 0.00 0.00
11.2: 0.34 0.04 0.03 0.01 0.00 0.00 0.00 0.00
11.4: 0.37 0.04 0.03 0.01 0.00 0.00 0.00 0.00
11.6: 0.34 0.04 0.03 0.01 0.00 0.00 0.00 0.00
11.8: 0.29 0.03 0.03 0.01 0.00 0.00 0.00 0.00
12.0: 0.25 0.03 0.02 0.00 0.00 0.00 0.00 0.00

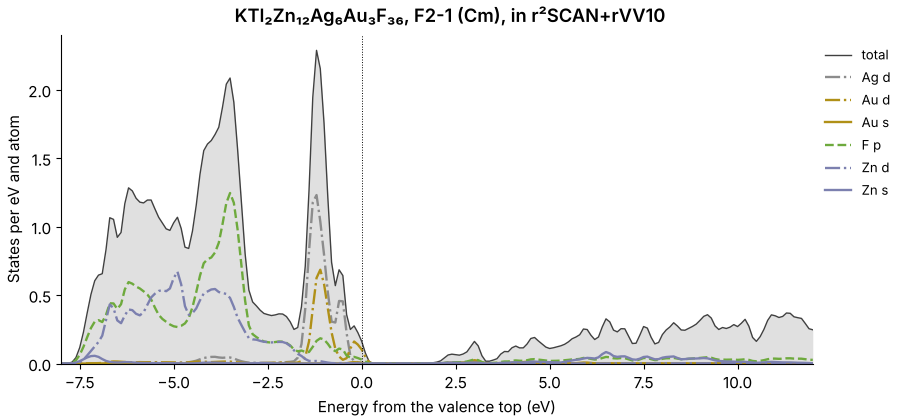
Density of states of F2-1, smeared by 0.1 eV. The gap on the k-mesh is 1.98 eV. The valence top has most weight on Au d, and the conduction bottom on Zn s. No bands along a path were calculated for this cell of 60 atoms.

F2-128, an ordering of polymorph F2, has 60 atoms in the cell that was calculated.
Its relaxation, from the learned potential's structure, with the volume in Å³/atom, the pressure in GPa, the largest force in eV/Å and the energy in meV/atom above the last step's:
12.674 +0.19 0.401 +15.72
12.626 +0.19 0.304 +8.80
12.601 +0.13 0.163 +5.25
12.604 +0.11 0.196 +3.77
12.638 -0.03 0.373 +3.45
12.666 -0.12 0.235 +3.06
12.667 -0.24 0.334 +2.08
12.644 +0.07 0.249 +1.83
12.641 +0.06 0.183 +0.94
12.655 -0.15 0.165 +0.97
12.653 -0.11 0.220 +0.98
12.642 +0.28 0.548 +1.74
12.644 -0.05 0.324 +0.92
12.642 +0.13 0.814 +1.30
12.647 +0.02 0.751 +0.80
12.657 +0.04 0.546 +1.09
12.654 +0.08 0.886 +1.33
12.647 -0.04 0.748 +0.83
12.641 +0.11 0.275 +0.16
12.648 +0.10 0.093 +0.02
12.659 -0.03 0.019 0.00
Relaxed:
P1; a 7.976, b 7.982, c 13.143, α 72.7, β 72.7, γ 89.5
K 0.833 0.667 0.334
Tl 0.162 0.998 0.669
Tl 0.505 0.337 0.998
Zn 0.670 0.005 0.168
Zn 0.834 0.667 0.833
Zn 0.334 0.167 0.834
Zn 0.834 0.167 0.834
Zn 0.334 0.667 0.833
Zn 0.490 0.333 0.502
Zn 0.999 0.827 0.499
Zn 0.497 0.827 0.499
Zn 0.996 0.329 0.499
Zn 0.177 0.001 0.165
Zn 0.667 0.508 0.168
Zn 0.168 0.506 0.168
Ag 0.996 0.828 0.998
Ag 0.506 0.832 0.998
Ag 0.671 0.506 0.669
Ag 0.160 0.502 0.669
Ag 0.989 0.344 0.001
Ag 0.678 0.991 0.666
Au 0.333 0.667 0.334
Au 0.333 0.167 0.334
Au 0.833 0.167 0.333
F 0.443 0.793 0.665
F 0.211 0.130 0.002
F 0.778 0.574 0.999
F 0.578 0.889 0.333
F 0.913 0.035 0.204
F 0.429 0.548 0.143
F 0.717 0.767 0.150
F 0.817 0.423 0.818
F 0.213 0.231 0.202
F 0.290 0.903 0.864
F 0.093 0.641 0.819
F 0.570 0.123 0.859
F 0.088 0.445 0.334
F 0.888 0.760 0.668
F 0.456 0.204 0.665
F 0.224 0.542 0.001
F 0.575 0.693 0.848
F 0.097 0.212 0.808
F 0.378 0.431 0.803
F 0.453 0.103 0.465
F 0.850 0.911 0.849
F 0.950 0.568 0.517
F 0.753 0.300 0.463
F 0.237 0.787 0.524
F 0.801 0.103 0.001
F 0.542 0.478 0.334
F 0.124 0.857 0.333
F 0.866 0.232 0.666
F 0.230 0.348 0.529
F 0.751 0.849 0.492
F 0.009 0.078 0.500
F 0.143 0.769 0.142
F 0.522 0.565 0.526
F 0.656 0.257 0.167
F 0.437 0.986 0.138
F 0.915 0.484 0.175
K has 12 F at 2.68–2.88 Å; Tl has 12 F at 2.75–3.00 Å; Zn has 6 F at 1.98–2.16 Å; Ag has 7 or 8 F at 2.43–2.92 Å (uncounted ones from 2.94); Au has 2 or 4 F at 2.14–2.65 Å (uncounted ones from 2.70).
By those neighbours, no two K share an anion; no two Tl share an anion; the Zn polyhedra share corners with one another and form a three-dimensional network; the Ag polyhedra share corners and edges with one another and form sheets; no two Au share an anion. All the bonds between cations and anions together form a three-dimensional network.

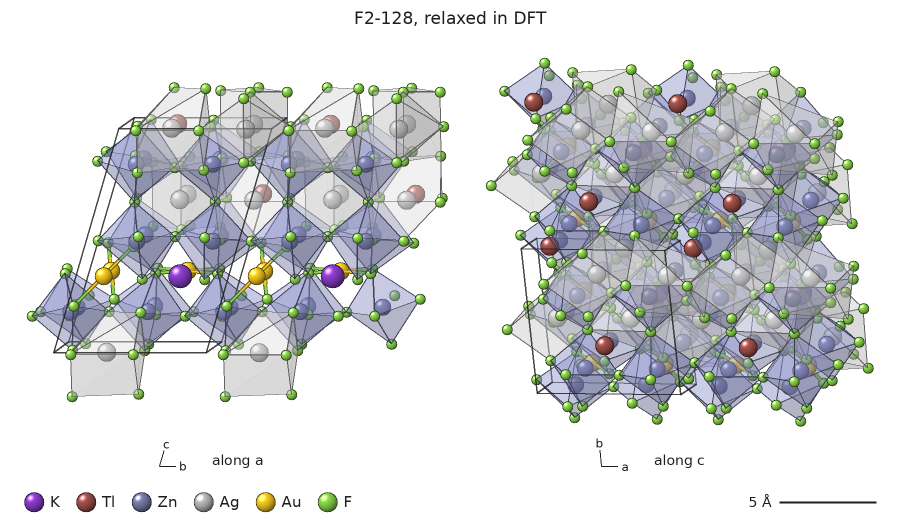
F2-128, relaxed in DFT, seen along a (left) and along c (right), with its conventional cell outlined. Polyhedra are drawn round Zn and Ag, and the bonds of K and Tl are left out.

Volume 12.66 Å³/atom. Energy +13.3 meV/atom above DFT's lowest, where the learned potential had +11.9 above its own lowest of these.
On the final k-mesh, 3×3×2, the largest force is 0.019 eV/Å.
The gap is 1.78 eV, and the smallest direct one 1.80 eV.
The valence top lies at k = (-0.333, 0.333, 0.500) in the calculated cell's axes, and is 76% Au d and 20% F p. Its inverse masses along x, y and z are 0.19, 0.22 and 0.01 per electron mass.
The conduction bottom lies at k = (0.000, 0.000, 0.000) in the calculated cell's axes, and is 20% Zn s, 19% Au d, 18% F p, 16% Au s and 12% F s. Its inverse masses along x, y and z are 1.10, 1.14 and 0.20 per electron mass.
The relaxation and the bands in r²SCAN+rVV10 took 20471 s on 16 CPU cores (AMD EPYC).
In our DFT code, on that code's own k-mesh, r²SCAN without rVV10 gives a gap of 1.79 eV and the hybrid with 31.3% exact exchange 4.75 eV. That share is 1/ε∞, with ε∞ = 3.19 from r²SCAN's linear response for F1-3, since this one's own ε∞ wasn't calculated. Adding the shift gives 4.75 eV.
The density of states per eV and atom, smeared by 0.1 eV, against the energy in eV from the valence top. An orbital's share counts only what lies in the atoms' spheres. Energies with no states are left out. Columns: total, Ag d, Au d, Tl s, Zn s, Zn d, F p, K d.
-7.6: 0.06 0.00 0.00 0.00 0.01 0.00 0.03 0.00
-7.4: 0.24 0.00 0.00 0.00 0.03 0.03 0.13 0.00
-7.2: 0.54 0.00 0.00 0.00 0.06 0.10 0.28 0.00
-7.0: 0.66 0.00 0.00 0.00 0.05 0.17 0.32 0.00
-6.8: 0.93 0.00 0.01 0.00 0.02 0.38 0.39 0.00
-6.6: 1.00 0.00 0.01 0.01 0.01 0.39 0.42 0.00
-6.4: 0.90 0.00 0.01 0.01 0.01 0.27 0.41 0.00
-6.2: 1.29 0.01 0.01 0.00 0.01 0.40 0.60 0.00
-6.0: 1.24 0.01 0.01 0.00 0.01 0.37 0.58 0.00
-5.8: 1.19 0.01 0.01 0.00 0.00 0.39 0.53 0.00
-5.6: 1.21 0.01 0.01 0.00 0.00 0.49 0.47 0.00
-5.4: 1.04 0.01 0.01 0.00 0.00 0.52 0.34 0.00
-5.2: 0.91 0.01 0.01 0.00 0.00 0.51 0.27 0.00
-5.0: 1.00 0.00 0.01 0.00 0.00 0.60 0.27 0.00
-4.8: 0.92 0.01 0.01 0.00 0.00 0.53 0.27 0.00
-4.6: 0.96 0.01 0.01 0.01 0.00 0.40 0.38 0.00
-4.4: 1.19 0.02 0.01 0.00 0.00 0.40 0.55 0.00
-4.2: 1.51 0.05 0.01 0.00 0.01 0.51 0.70 0.00
-4.0: 1.73 0.06 0.01 0.00 0.01 0.56 0.83 0.00
-3.8: 1.78 0.04 0.01 0.00 0.00 0.54 0.92 0.00
-3.6: 2.08 0.04 0.02 0.00 0.00 0.51 1.20 0.00
-3.4: 1.88 0.03 0.01 0.00 0.00 0.41 1.17 0.00
-3.2: 1.03 0.01 0.01 0.00 0.00 0.25 0.63 0.00
-3.0: 0.58 0.01 0.00 0.00 0.00 0.22 0.29 0.00
-2.8: 0.36 0.01 0.00 0.00 0.00 0.15 0.16 0.00
-2.6: 0.36 0.01 0.00 0.00 0.00 0.16 0.16 0.00
-2.4: 0.34 0.01 0.01 0.00 0.00 0.15 0.15 0.00
-2.2: 0.37 0.01 0.01 0.00 0.00 0.16 0.16 0.00
-2.0: 0.35 0.01 0.01 0.00 0.00 0.15 0.15 0.00
-1.8: 0.26 0.03 0.01 0.01 0.00 0.10 0.10 0.00
-1.6: 0.60 0.29 0.04 0.06 0.00 0.05 0.09 0.00
-1.4: 1.69 1.11 0.24 0.02 0.00 0.02 0.11 0.00
-1.2: 2.28 1.29 0.54 0.01 0.00 0.02 0.19 0.00
-1.0: 1.32 0.49 0.54 0.02 0.00 0.01 0.14 0.00
-0.8: 0.52 0.12 0.25 0.03 0.00 0.00 0.08 0.00
-0.6: 0.79 0.51 0.07 0.01 0.00 0.00 0.13 0.00
-0.4: 0.36 0.18 0.08 0.00 0.00 0.00 0.06 0.00
-0.2: 0.19 0.01 0.12 0.00 0.00 0.00 0.03 0.00
0.0: 0.17 0.00 0.12 0.00 0.00 0.00 0.03 0.00
0.2: 0.01 0.00 0.01 0.00 0.00 0.00 0.00 0.00
1.8: 0.02 0.00 0.00 0.00 0.00 0.00 0.00 0.00
2.0: 0.04 0.00 0.00 0.00 0.00 0.00 0.01 0.00
2.2: 0.05 0.00 0.00 0.00 0.00 0.00 0.01 0.00
2.4: 0.05 0.00 0.00 0.00 0.00 0.00 0.01 0.00
2.6: 0.01 0.00 0.00 0.00 0.00 0.00 0.00 0.00
2.8: 0.07 0.00 0.00 0.00 0.01 0.00 0.01 0.00
3.0: 0.13 0.00 0.01 0.00 0.01 0.00 0.02 0.00
3.2: 0.11 0.00 0.00 0.00 0.01 0.00 0.02 0.00
3.4: 0.05 0.00 0.00 0.00 0.00 0.00 0.01 0.00
3.6: 0.11 0.00 0.00 0.00 0.00 0.00 0.02 0.00
3.8: 0.15 0.00 0.01 0.00 0.01 0.00 0.03 0.00
4.0: 0.09 0.00 0.00 0.00 0.01 0.00 0.02 0.00
4.2: 0.06 0.00 0.00 0.00 0.00 0.00 0.01 0.00
4.4: 0.05 0.00 0.00 0.00 0.00 0.00 0.01 0.00
4.6: 0.13 0.00 0.00 0.00 0.01 0.00 0.02 0.00
4.8: 0.17 0.00 0.00 0.00 0.01 0.00 0.03 0.00
5.0: 0.13 0.00 0.00 0.00 0.02 0.00 0.02 0.00
5.2: 0.16 0.00 0.00 0.00 0.01 0.00 0.03 0.00
5.4: 0.19 0.00 0.00 0.00 0.02 0.00 0.03 0.00
5.6: 0.16 0.00 0.00 0.00 0.02 0.00 0.03 0.00
5.8: 0.16 0.00 0.00 0.00 0.03 0.00 0.03 0.00
6.0: 0.20 0.00 0.00 0.00 0.04 0.00 0.03 0.00
6.2: 0.29 0.00 0.00 0.00 0.06 0.00 0.05 0.00
6.4: 0.30 0.00 0.00 0.00 0.06 0.00 0.05 0.00
6.6: 0.32 0.00 0.00 0.00 0.07 0.00 0.05 0.00
6.8: 0.20 0.00 0.00 0.00 0.04 0.00 0.03 0.00
7.0: 0.22 0.00 0.00 0.00 0.04 0.00 0.04 0.00
7.2: 0.12 0.00 0.00 0.00 0.02 0.00 0.02 0.00
7.4: 0.21 0.00 0.00 0.00 0.04 0.00 0.03 0.00
7.6: 0.25 0.00 0.00 0.00 0.06 0.00 0.04 0.00
7.8: 0.20 0.00 0.00 0.00 0.04 0.00 0.03 0.00
8.0: 0.16 0.00 0.00 0.00 0.04 0.00 0.03 0.00
8.2: 0.27 0.00 0.00 0.00 0.06 0.00 0.04 0.00
8.4: 0.29 0.00 0.00 0.00 0.05 0.00 0.04 0.00
8.6: 0.26 0.00 0.00 0.00 0.03 0.00 0.03 0.01
8.8: 0.31 0.00 0.00 0.00 0.03 0.00 0.04 0.01
9.0: 0.33 0.00 0.00 0.00 0.05 0.00 0.04 0.01
9.2: 0.27 0.00 0.00 0.00 0.03 0.00 0.03 0.01
9.4: 0.32 0.00 0.00 0.00 0.03 0.00 0.04 0.02
9.6: 0.27 0.00 0.00 0.00 0.02 0.00 0.03 0.01
9.8: 0.22 0.00 0.00 0.00 0.01 0.00 0.02 0.02
10.0: 0.26 0.00 0.00 0.00 0.01 0.00 0.03 0.04
10.2: 0.24 0.00 0.00 0.00 0.01 0.00 0.02 0.05
10.4: 0.28 0.00 0.00 0.00 0.01 0.00 0.02 0.06
10.6: 0.28 0.00 0.00 0.00 0.01 0.00 0.03 0.04
10.8: 0.28 0.00 0.00 0.00 0.01 0.00 0.03 0.04
11.0: 0.37 0.00 0.00 0.00 0.01 0.00 0.04 0.04
11.2: 0.37 0.00 0.00 0.00 0.01 0.00 0.04 0.04
11.4: 0.34 0.00 0.00 0.00 0.01 0.00 0.04 0.03
11.6: 0.31 0.00 0.00 0.00 0.01 0.00 0.03 0.03
11.8: 0.23 0.00 0.00 0.00 0.00 0.00 0.03 0.01
12.0: 0.26 0.00 0.00 0.00 0.00 0.00 0.03 0.01

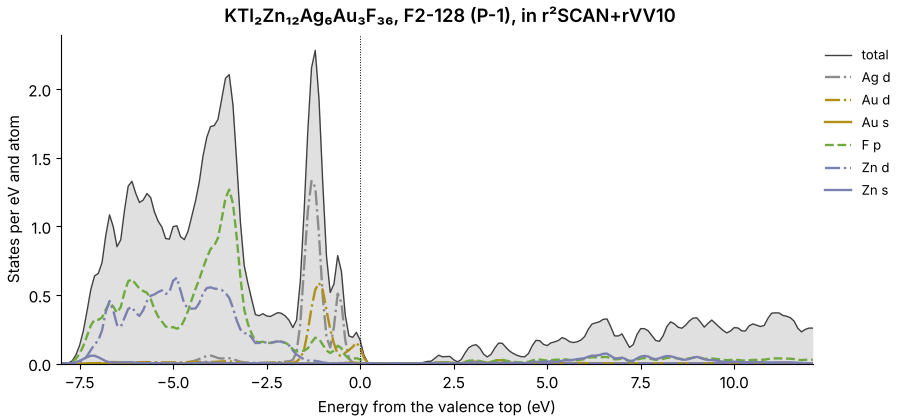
Density of states of F2-128, smeared by 0.1 eV. The gap on the k-mesh is 1.78 eV. The valence top has most weight on Au d, and the conduction bottom on Zn s. No bands along a path were calculated for this cell of 60 atoms.

F2-434, an ordering of polymorph F2, has 60 atoms in the cell that was calculated.
Relaxed:
P1; a 7.994, b 8.011, c 13.098, α 107.2, β 107.7, γ 90.1
K 0.163 0.834 0.668
Tl 0.493 0.164 0.327
Tl 0.675 0.836 0.671
Zn 0.003 0.666 0.835
Zn 0.670 0.834 0.165
Zn 0.166 0.335 0.163
Zn 0.165 0.829 0.165
Zn 0.670 0.331 0.164
Zn 0.328 0.492 0.500
Zn 0.829 0.997 0.498
Zn 0.827 0.494 0.497
Zn 0.327 0.998 0.501
Zn 0.004 0.177 0.836
Zn 0.505 0.671 0.836
Zn 0.507 0.173 0.837
Ag 0.853 0.997 0.002
Ag 0.829 0.501 0.002
Ag 0.014 0.153 0.329
Ag 0.496 0.672 0.332
Ag 0.325 0.989 0.999
Ag 0.319 0.511 0.002
Au 0.670 0.334 0.669
Au 0.167 0.336 0.668
Au 0.003 0.665 0.333
F 0.786 0.364 0.334
F 0.147 0.245 0.999
F 0.581 0.688 0.002
F 0.914 0.600 0.668
F 0.037 0.926 0.838
F 0.557 0.403 0.801
F 0.762 0.712 0.856
F 0.428 0.797 0.175
F 0.245 0.225 0.807
F 0.901 0.293 0.134
F 0.620 0.067 0.130
F 0.131 0.571 0.145
F 0.417 0.050 0.667
F 0.764 0.962 0.332
F 0.213 0.396 0.330
F 0.556 0.312 0.999
F 0.742 0.602 0.206
F 0.183 0.081 0.159
F 0.437 0.390 0.190
F 0.088 0.447 0.527
F 0.910 0.863 0.154
F 0.569 0.950 0.483
F 0.258 0.728 0.475
F 0.776 0.264 0.532
F 0.108 0.765 0.001
F 0.414 0.615 0.666
F 0.916 0.069 0.668
F 0.240 0.918 0.330
F 0.347 0.243 0.495
F 0.845 0.741 0.494
F 0.077 0.022 0.499
F 0.768 0.155 0.863
F 0.564 0.524 0.477
F 0.259 0.651 0.838
F 0.984 0.433 0.860
F 0.479 0.936 0.858
K has 12 F at 2.63–3.07 Å; Tl has 11 or 12 F at 2.68–3.20 Å; Zn has 6 F at 1.96–2.13 Å; Ag has 6 to 10 F at 2.40–2.98 Å (uncounted ones from 2.89); Au has 2 F at 2.13–2.23 Å.
By those neighbours, no two K share an anion; the Tl polyhedra share corners with one another and form chains; the Zn polyhedra share corners with one another and form a three-dimensional network; the Ag polyhedra share corners, edges and faces with one another and form sheets; no two Au share an anion. All the bonds between cations and anions together form a three-dimensional network.
Volume 12.65 Å³/atom. Energy +15.7 meV/atom above DFT's lowest, where the learned potential had +14.2 above its own lowest of these.
On the final k-mesh, 3×3×2, the largest force is 0.019 eV/Å.
The gap is 1.93 eV, and the smallest direct one 1.93 eV.
The valence top lies at k = (0.000, 0.333, 0.500) in the calculated cell's axes, and is 72% Au d, 20% F p and 4% Au s. Its inverse masses along x, y and z are 0.05, 0.02 and 0.02 per electron mass.
The conduction bottom lies at k = (0.000, 0.000, 0.000) in the calculated cell's axes, and is 24% Zn s, 15% F p, 14% F s, 12% Au d and 11% Tl s. Its inverse masses along x, y and z are 0.98, 1.09 and 1.19 per electron mass.
The relaxation and the bands in r²SCAN+rVV10 took 4846 s on 16 CPU cores (AMD EPYC), not counting earlier runs of it.
In our DFT code, on that code's own k-mesh, r²SCAN without rVV10 gives a gap of 1.95 eV and the hybrid with 31.3% exact exchange 4.86 eV. That share is 1/ε∞, with ε∞ = 3.19 from r²SCAN's linear response for F1-3, since this one's own ε∞ wasn't calculated. Adding the shift gives 4.83 eV.

F2-732, an ordering of polymorph F2, has 60 atoms in the cell that was calculated.
The relaxation didn't finish. Its last structure:
P1; a 7.891, b 7.990, c 13.156, α 73.2, β 73.7, γ 89.9
K 0.496 0.662 0.664
Tl 0.667 0.335 0.331
Tl 0.162 0.832 0.337
Zn 0.999 0.171 0.164
Zn 0.663 0.326 0.837
Zn 0.169 0.839 0.831
Zn 0.168 0.331 0.833
Zn 0.666 0.836 0.836
Zn 0.335 0.995 0.502
Zn 0.836 0.488 0.503
Zn 0.838 0.996 0.506
Zn 0.335 0.493 0.501
Zn 0.000 0.676 0.162
Zn 0.497 0.170 0.165
Zn 0.497 0.673 0.164
Ag 0.842 0.008 0.998
Ag 0.003 0.172 0.668
Ag 0.500 0.172 0.669
Ag 0.334 0.994 0.000
Ag 0.172 0.332 0.334
Ag 0.341 0.488 0.004
Au 0.839 0.503 0.995
Au 0.673 0.836 0.332
Au 0.995 0.663 0.669
F 0.710 0.909 0.671
F 0.055 0.777 0.996
F 0.563 0.225 0.001
F 0.935 0.107 0.334
F 0.046 0.926 0.158
F 0.523 0.427 0.158
F 0.753 0.138 0.156
F 0.414 0.393 0.837
F 0.254 0.637 0.146
F 0.925 0.900 0.815
F 0.609 0.084 0.829
F 0.128 0.604 0.795
F 0.392 0.568 0.332
F 0.738 0.409 0.673
F 0.295 0.927 0.666
F 0.612 0.788 0.002
F 0.707 0.567 0.868
F 0.223 0.083 0.835
F 0.404 0.763 0.857
F 0.080 0.038 0.513
F 0.915 0.277 0.837
F 0.592 0.525 0.497
F 0.317 0.743 0.505
F 0.785 0.235 0.515
F 0.099 0.247 0.997
F 0.399 0.096 0.334
F 0.943 0.557 0.331
F 0.261 0.395 0.667
F 0.379 0.241 0.504
F 0.876 0.728 0.534
F 0.083 0.441 0.504
F 0.735 0.722 0.197
F 0.611 0.944 0.470
F 0.241 0.223 0.169
F 0.953 0.443 0.132
F 0.448 0.918 0.169
K has 11 F at 2.56–2.96 Å; Tl has 8 or 12 F at 2.60–3.08 Å (uncounted ones from 3.14); Zn has 6 F at 1.97–2.17 Å; Ag has 6 to 10 F at 2.40–2.94 Å (uncounted ones from 2.94); Au has 2 F at 2.14–2.18 Å.
By those neighbours, no two K share an anion; the Tl polyhedra share corners with one another and form sheets; the Zn polyhedra share corners with one another and form a three-dimensional network; the Ag polyhedra share corners, edges and faces with one another and form a three-dimensional network; no two Au share an anion. All the bonds between cations and anions together form a three-dimensional network.
Volume 12.65 Å³/atom. Energy +16.7 meV/atom above DFT's lowest, where the learned potential had +15.4 above its own lowest of these.
On the final k-mesh, 3×3×2, the largest force is 0.064 eV/Å.
The gap is 1.96 eV, and the smallest direct one 2.01 eV.
The valence top lies at k = (-0.333, 0.333, 0.500) in the calculated cell's axes, and is 68% Au d, 21% F p, 5% Au s and 5% Ag d. Its inverse masses along x, y and z are 0.06, 0.18 and 0.19 per electron mass.
The conduction bottom lies at k = (0.000, 0.000, 0.000) in the calculated cell's axes, and is 22% Zn s, 20% Au d, 14% F s, 14% F p and 12% Au s. Its inverse masses along x, y and z are 1.46, 1.33 and 0.47 per electron mass.
The relaxation and the bands in r²SCAN+rVV10 took 25245 s on 16 CPU cores (AMD EPYC).
In our DFT code, on that code's own k-mesh, r²SCAN without rVV10 gives a gap of 1.96 eV and the hybrid with 31.3% exact exchange 4.87 eV. That share is 1/ε∞, with ε∞ = 3.19 from r²SCAN's linear response for F1-3, since this one's own ε∞ wasn't calculated. Adding the shift gives 4.88 eV.
